# Powder patterns and thermal motion: K2Na2Ca10Ag3HgCl28, polymorph F1

DFT here is VASP in r²SCAN+rVV10.

The nominal charges in K2Na2Ca10Ag3HgCl28 are K +1, Na +1, Ca +2, Ag +1, Hg +1 and Cl -1.

The phonons here are calculated in the learned interatomic potential that was used for the structure search.

A powder pattern is how a laboratory would recognise the phase. The lines' places follow from the cell by Bragg's law, λ = 2d sin θ, and their strengths from the structure factor F = Σ f·exp(−2π² g·U·g)·exp(2πi g·r), summed over the atoms. Here g is the reciprocal vector of length 1/d, r an atom's place, U its tensor of mean square displacements, and f its scattering strength. For X-rays f starts at the atomic number and falls with sin θ/λ, and for neutrons it's a fixed length, which doesn't grow with the atomic number. Both come from standard tables for neutral, natural atoms. The wavelength is set to λ = 1.5406 Å (copper Kα₁) throughout.

Polymorph F1's values are those of ordering F1-1 (P1, 46 atoms) alone. It stands for 100% of the weight at 300 K, which is its own and that of any other orderings that weren't calculated and are assigned to it. It is periodic, so disorder among the sites isn't included.

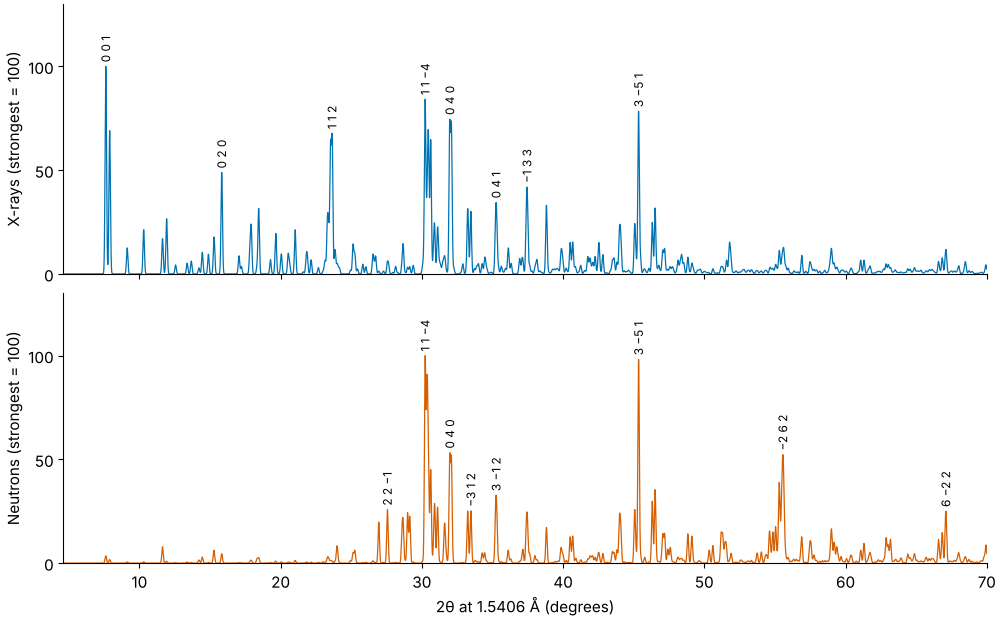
The calculated powder pattern of F1, for X-rays (top) and neutrons (bottom). Lines are given a full width of 0.12°, and some strong peaks are labelled, in the conventional cell of F1, by the reflection that adds the most at their top.

## Polymorph F1

DFT's static cell, in P1, has a = 8.747, b = 11.835 and c = 12.112 Å, with α = 106.6°, β = 95.2° and γ = 99.7°. The thermal strain comes from the learned potential's phonons in twelve strained cells. To first order it is the elastic compliance times Σ E·γ/V, where E is a mode's energy with its zero-point part, γ its Grüneisen tensor and V the volume. At 300 K that gives 0.53%, 0.83% and 0.92% along a, b and c. The cell then has a = 8.794, b = 11.933 and c = 12.223 Å, with α = 106.7°, β = 94.8° and γ = 99.8°, which is 2.2% larger in volume. The fractional coordinates are left as DFT's.

### Thermal motion

An atom of mass m has U = Σ E·e·e*/(m·ω²), averaged over the mesh's wave vectors and summed over the branches, where E is a mode's energy with its zero-point part and e the atom's part of its eigenvector. These come from the learned potential's harmonic phonons, on a mesh of 8×6×6. A finite mesh misses a little of the longest waves' motion. At 300 K the distinct sites have the following, in Å², with B = 8π²U for the mean.

| Element and Wyckoff letter | x | y | z | Least U | Middle | Greatest | Mean U | B |
| --- | --- | --- | --- | --- | --- | --- | --- | --- |
| Na a | 0.6765 | 0.0214 | 0.3914 | 0.0210 | 0.0228 | 0.0319 | 0.0252 | 1.99 |
| Na a | 0.4327 | 0.0008 | 0.9944 | 0.0269 | 0.0326 | 0.0889 | 0.0495 | 3.91 |
| Cl a | 0.5172 | 0.5872 | 0.7470 | 0.0150 | 0.0168 | 0.0267 | 0.0195 | 1.54 |
| Cl a | 0.5971 | 0.4957 | 0.0233 | 0.0184 | 0.0296 | 0.0328 | 0.0270 | 2.13 |
| Cl a | 0.4271 | 0.1595 | 0.8390 | 0.0152 | 0.0155 | 0.0197 | 0.0168 | 1.33 |
| Cl a | 0.2335 | 0.5225 | 0.1853 | 0.0160 | 0.0256 | 0.0271 | 0.0229 | 1.81 |
| Cl a | 0.8412 | 0.2549 | 0.0095 | 0.0151 | 0.0249 | 0.0276 | 0.0225 | 1.78 |
| Cl a | 0.2091 | 0.7740 | 0.4422 | 0.0155 | 0.0180 | 0.0199 | 0.0178 | 1.40 |
| Cl a | 0.3528 | 0.0089 | 0.3095 | 0.0136 | 0.0225 | 0.0540 | 0.0300 | 2.37 |
| Cl a | 0.2451 | 0.8538 | 0.7443 | 0.0145 | 0.0170 | 0.0270 | 0.0195 | 1.54 |
| Cl a | 0.9828 | 0.9962 | 0.4426 | 0.0163 | 0.0189 | 0.0266 | 0.0206 | 1.62 |
| Cl a | 0.8183 | 0.7446 | 0.5854 | 0.0157 | 0.0188 | 0.0355 | 0.0233 | 1.84 |
| Cl a | 0.0620 | 0.5017 | 0.5774 | 0.0164 | 0.0181 | 0.0402 | 0.0249 | 1.96 |
| Cl a | 0.4835 | 0.2441 | 0.1627 | 0.0145 | 0.0179 | 0.0259 | 0.0195 | 1.54 |
| Cl a | 0.1828 | 0.4332 | 0.8559 | 0.0173 | 0.0175 | 0.0408 | 0.0252 | 1.99 |
| Cl a | 0.6066 | 0.7660 | 0.2867 | 0.0136 | 0.0214 | 0.0356 | 0.0235 | 1.86 |
| Cl a | 0.0159 | 0.0886 | 0.7456 | 0.0149 | 0.0165 | 0.0280 | 0.0198 | 1.57 |
| Cl a | 0.1156 | 0.0009 | 0.0209 | 0.0187 | 0.0263 | 0.0287 | 0.0246 | 1.94 |
| Cl a | 0.9276 | 0.6617 | 0.8346 | 0.0150 | 0.0157 | 0.0191 | 0.0166 | 1.31 |
| Cl a | 0.7257 | 0.0219 | 0.1732 | 0.0154 | 0.0221 | 0.0303 | 0.0226 | 1.79 |
| Cl a | 0.3491 | 0.7683 | 0.0101 | 0.0153 | 0.0222 | 0.0254 | 0.0210 | 1.66 |
| Cl a | 0.7072 | 0.2722 | 0.4423 | 0.0148 | 0.0175 | 0.0199 | 0.0174 | 1.38 |
| Cl a | 0.8470 | 0.5086 | 0.3022 | 0.0137 | 0.0244 | 0.0459 | 0.0280 | 2.21 |
| Cl a | 0.7433 | 0.3514 | 0.7423 | 0.0146 | 0.0176 | 0.0245 | 0.0189 | 1.49 |
| Cl a | 0.4847 | 0.4955 | 0.4456 | 0.0171 | 0.0186 | 0.0263 | 0.0207 | 1.63 |
| Cl a | 0.3156 | 0.2430 | 0.5840 | 0.0156 | 0.0186 | 0.0355 | 0.0233 | 1.84 |
| Cl a | 0.5575 | 0.9989 | 0.5798 | 0.0160 | 0.0179 | 0.0405 | 0.0248 | 1.96 |
| Cl a | 0.9887 | 0.7589 | 0.1679 | 0.0148 | 0.0186 | 0.0241 | 0.0192 | 1.51 |
| Cl a | 0.6794 | 0.9332 | 0.8588 | 0.0166 | 0.0170 | 0.0324 | 0.0220 | 1.74 |
| Cl a | 0.1026 | 0.2619 | 0.2859 | 0.0137 | 0.0231 | 0.0375 | 0.0248 | 1.95 |
| K a | 0.1897 | 0.2617 | 0.0136 | 0.0193 | 0.0261 | 0.0273 | 0.0242 | 1.91 |
| K a | 0.6915 | 0.7560 | 0.0125 | 0.0186 | 0.0259 | 0.0270 | 0.0238 | 1.88 |
| Ca a | 0.8956 | 0.7528 | 0.3771 | 0.0140 | 0.0162 | 0.0179 | 0.0161 | 1.27 |
| Ca a | 0.4576 | 0.3796 | 0.8026 | 0.0135 | 0.0163 | 0.0204 | 0.0168 | 1.32 |
| Ca a | 0.2549 | 0.0129 | 0.6041 | 0.0146 | 0.0178 | 0.0218 | 0.0181 | 1.43 |
| Ca a | 0.2256 | 0.6344 | 0.7864 | 0.0123 | 0.0164 | 0.0194 | 0.0160 | 1.27 |
| Ca a | 0.7956 | 0.2627 | 0.2286 | 0.0141 | 0.0155 | 0.0175 | 0.0157 | 1.24 |
| Ca a | 0.3924 | 0.2520 | 0.3751 | 0.0141 | 0.0160 | 0.0176 | 0.0159 | 1.26 |
| Ca a | 0.9593 | 0.8844 | 0.8067 | 0.0134 | 0.0161 | 0.0203 | 0.0166 | 1.31 |
| Ca a | 0.7570 | 0.5145 | 0.6065 | 0.0143 | 0.0181 | 0.0195 | 0.0173 | 1.37 |
| Ca a | 0.7228 | 0.1311 | 0.7828 | 0.0125 | 0.0165 | 0.0181 | 0.0157 | 1.24 |
| Ca a | 0.2990 | 0.7641 | 0.2263 | 0.0141 | 0.0155 | 0.0180 | 0.0159 | 1.25 |
| Ag a | 0.1781 | 0.5231 | 0.3959 | 0.0220 | 0.0317 | 0.0643 | 0.0393 | 3.11 |
| Ag a | 0.5345 | 0.5055 | 0.2337 | 0.0254 | 0.0269 | 0.0445 | 0.0322 | 2.55 |
| Ag a | 0.0313 | 0.0092 | 0.2266 | 0.0258 | 0.0290 | 0.0357 | 0.0302 | 2.38 |
| Hg a | 0.9248 | 0.5010 | 0.0115 | 0.0263 | 0.0355 | 0.0445 | 0.0354 | 2.80 |

| T (K) | Mean U of Na | Mean U of Cl | Mean U of K | Mean U of Ca | Mean U of Ag | Mean U of Hg |
| --- | --- | --- | --- | --- | --- | --- |
| 0 | 0.0069 | 0.0041 | 0.0043 | 0.0031 | 0.0032 | 0.0025 |
| 100 | 0.0139 | 0.0083 | 0.0089 | 0.0063 | 0.0116 | 0.0120 |
| 200 | 0.0254 | 0.0150 | 0.0163 | 0.0112 | 0.0227 | 0.0237 |
| 300 | 0.0373 | 0.0220 | 0.0240 | 0.0164 | 0.0339 | 0.0354 |
| 400 | 0.0494 | 0.0291 | 0.0318 | 0.0217 | 0.0452 | 0.0472 |
| 600 | 0.0738 | 0.0435 | 0.0475 | 0.0323 | 0.0677 | 0.0708 |
| 900 | 0.1104 | 0.0651 | 0.0711 | 0.0483 | 0.1014 | 0.1061 |

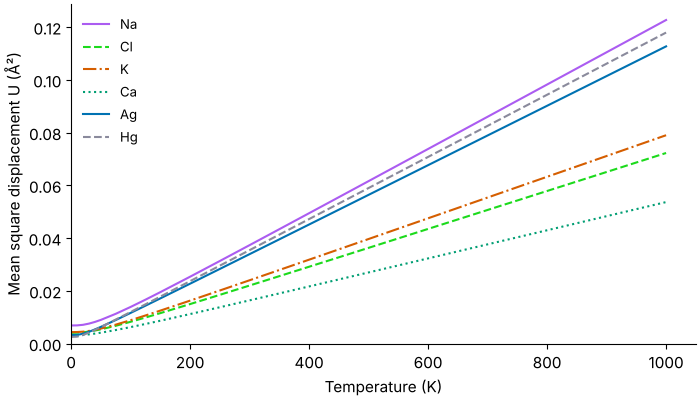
The harmonic mean square displacement along one direction in F1, averaged over directions and over each element's atoms. What remains at 0 K is zero-point motion.

### The strongest X-ray line, worked through

For 0 0 1, d = 11.5895 Å, so 2θ = 7.62° and sin θ/λ = 0.0431 per Å. Each element's sum is over its atoms in the calculated cell of 46, and holds their phases and thermal factors.

| Element | f (electrons) | Sum, real part | Imaginary part |
| --- | --- | --- | --- |
| Na | 10.67 | 0.214 | 0.593 |
| Cl | 16.63 | −0.365 | −0.087 |
| K | 18.39 | 1.986 | 0.163 |
| Ca | 19.30 | −1.610 | −1.676 |
| Ag | 46.35 | −0.542 | 2.579 |
| Hg | 79.16 | 0.991 | 0.072 |

Adding f times each sum gives |F| = 114.8 electrons. The line's strength is |F|² times the number of equivalent reflections, 2, times the Lorentz and polarisation factor (1 + cos²2θ)/(sin²θ·cos θ) = 449.7. Neutrons have the same form without the factor 1 + cos²2θ.

### Lines

From 2θ = 3.1° to 70°, 348 distinct reflections reach 1% of the strongest for X-rays or for neutrons. These are the 150 strongest. Reflections that overlap are listed apart.

| h k l | d (Å) | 2θ (°) | Equivalents | X-ray F (electrons) | X-ray strength (strongest = 100) | Neutron F (fm) | Neutron strength (strongest = 100) |
| --- | --- | --- | --- | --- | --- | --- | --- |
| 0 0 1 | 11.5895 | 7.62 | 2 | 114.8 | 100.0 | 12.1 | 3.6 |
| 0 1 0 | 11.1881 | 7.90 | 2 | 98.8 | 69.0 | 8.8 | 1.8 |
| 0 1 −1 | 9.6715 | 9.14 | 2 | 48.8 | 12.5 | 6.1 | 0.6 |
| 1 0 0 | 8.5777 | 10.30 | 2 | 71.7 | 21.3 | 7.0 | 0.7 |
| 1 −1 0 | 7.5981 | 11.64 | 2 | 72.6 | 17.0 | 27.4 | 8.1 |
| 1 0 −1 | 7.4140 | 11.93 | 2 | 93.0 | 26.6 | 9.6 | 0.9 |
| 0 1 1 | 7.0399 | 12.56 | 2 | 39.6 | 4.3 | 5.3 | 0.3 |
| 1 −1 1 | 6.6129 | 13.38 | 2 | 46.1 | 5.2 | 8.3 | 0.6 |
| 1 0 1 | 6.4712 | 13.67 | 2 | 51.6 | 6.2 | 6.9 | 0.4 |
| −1 1 1 | 6.1238 | 14.45 | 2 | 70.4 | 10.3 | 20.7 | 3.0 |
| 0 1 −2 | 5.9462 | 14.89 | 2 | 69.6 | 9.5 | 6.7 | 0.3 |
| 0 0 2 | 5.7947 | 15.28 | 2 | 85.7 | 13.6 | 31.2 | 6.1 |
| 0 2 −1 | 5.7818 | 15.31 | 2 | 51.8 | 5.0 | 7.6 | 0.4 |
| 0 2 0 | 5.5940 | 15.83 | 2 | 168.0 | 48.8 | 28.2 | 4.7 |
| 1 −2 0 | 5.1967 | 17.05 | 2 | 76.6 | 8.7 | 7.3 | 0.3 |
| 1 1 −2 | 4.9724 | 17.82 | 2 | 87.7 | 10.4 | 12.4 | 0.7 |
| 1 1 1 | 4.9464 | 17.92 | 2 | 127.3 | 21.8 | 17.0 | 1.3 |
| 1 −1 2 | 4.8055 | 18.45 | 2 | 157.3 | 31.3 | 24.7 | 2.7 |
| 0 1 2 | 4.6001 | 19.28 | 2 | 77.5 | 6.9 | 8.5 | 0.3 |
| 1 0 2 | 4.5148 | 19.65 | 2 | 94.7 | 9.9 | 10.1 | 0.4 |
| 1 2 −1 | 4.5093 | 19.67 | 2 | 93.9 | 9.8 | 9.9 | 0.4 |
| −1 2 1 | 4.4230 | 20.06 | 2 | 83.7 | 7.5 | 10.1 | 0.4 |
| 1 −2 2 | 4.3224 | 20.53 | 2 | 94.0 | 8.9 | 11.2 | 0.4 |
| 1 2 0 | 4.3008 | 20.64 | 2 | 62.2 | 3.9 | 7.3 | 0.2 |
| 2 0 −1 | 4.2212 | 21.03 | 2 | 148.5 | 21.3 | 20.2 | 1.4 |
| −2 1 1 | 4.0711 | 21.81 | 2 | 91.2 | 7.4 | 12.1 | 0.5 |
| 0 1 −3 | 4.0567 | 21.89 | 2 | 89.2 | 7.1 | 8.9 | 0.2 |
| 2 −1 1 | 4.0088 | 22.16 | 2 | 88.9 | 6.8 | 13.1 | 0.5 |
| 2 1 −1 | 3.8381 | 23.16 | 2 | 85.3 | 5.7 | 10.3 | 0.3 |
| 1 −3 1 | 3.8132 | 23.31 | 2 | 171.2 | 22.8 | 29.9 | 2.5 |
| 2 −2 0 | 3.7991 | 23.40 | 2 | 159.3 | 19.6 | 27.9 | 2.1 |
| 1 1 −3 | 3.7774 | 23.53 | 2 | 277.1 | 58.6 | 21.0 | 1.2 |
| 1 1 2 | 3.7584 | 23.65 | 2 | 283.4 | 60.6 | 17.4 | 0.8 |
| 0 3 0 | 3.7294 | 23.84 | 2 | 95.9 | 6.8 | 15.8 | 0.7 |
| 1 0 −3 | 3.7251 | 23.87 | 2 | 83.9 | 5.2 | 8.7 | 0.2 |
| 1 −3 0 | 3.7084 | 23.98 | 2 | 21.4 | 0.3 | 41.2 | 4.4 |
| 2 −2 1 | 3.7029 | 24.01 | 2 | 29.3 | 0.6 | 42.1 | 4.6 |
| 1 −3 2 | 3.5416 | 25.12 | 2 | 126.2 | 10.6 | 44.3 | 4.7 |
| −2 2 1 | 3.5239 | 25.25 | 2 | 118.1 | 9.2 | 49.9 | 5.9 |
| 2 1 1 | 3.3568 | 26.53 | 2 | 89.7 | 4.8 | 14.3 | 0.4 |
| −1 1 3 | 3.3328 | 26.73 | 2 | 120.5 | 8.5 | 12.2 | 0.3 |
| 2 −2 2 | 3.3065 | 26.94 | 2 | 38.8 | 0.9 | 71.3 | 10.6 |
| −1 3 1 | 3.3051 | 26.96 | 2 | 29.9 | 0.5 | 69.0 | 9.9 |
| 2 2 −1 | 3.2338 | 27.56 | 2 | 84.9 | 3.9 | 114.8 | 26.3 |
| 0 3 −3 | 3.2238 | 27.65 | 2 | 85.3 | 4.0 | 7.9 | 0.1 |
| 2 2 −2 | 3.1191 | 28.60 | 2 | 89.8 | 4.1 | 84.7 | 13.4 |
| 2 2 0 | 3.1105 | 28.68 | 2 | 162.9 | 13.3 | 96.4 | 17.2 |
| 1 −3 3 | 3.0778 | 28.99 | 2 | 80.7 | 3.2 | 116.9 | 24.8 |
| −2 2 2 | 3.0619 | 29.14 | 2 | 71.2 | 2.5 | 112.6 | 22.8 |
| 1 3 −3 | 2.9611 | 30.16 | 2 | 109.1 | 5.4 | 15.2 | 0.4 |
| 1 1 −4 | 2.9538 | 30.23 | 2 | 426.3 | 81.5 | 244.3 | 100.0 |
| 1 1 3 | 2.9411 | 30.37 | 2 | 246.1 | 26.9 | 220.6 | 80.8 |
| 0 4 −1 | 2.9324 | 30.46 | 2 | 372.1 | 61.1 | 165.8 | 45.4 |
| −2 3 1 | 2.9273 | 30.51 | 2 | 94.6 | 3.9 | 15.7 | 0.4 |
| 3 −1 0 | 2.9169 | 30.62 | 2 | 381.2 | 63.4 | 167.8 | 46.0 |
| 0 0 4 | 2.8974 | 30.84 | 2 | 164.8 | 11.7 | 63.7 | 6.6 |
| 0 4 −2 | 2.8909 | 30.91 | 2 | 210.5 | 19.0 | 129.2 | 26.8 |
| −3 1 1 | 2.8725 | 31.11 | 2 | 211.1 | 18.8 | 131.1 | 27.3 |
| 2 −2 3 | 2.8296 | 31.59 | 2 | 106.6 | 4.6 | 78.7 | 9.6 |
| −1 3 2 | 2.8254 | 31.64 | 2 | 101.1 | 4.2 | 79.9 | 9.8 |
| 0 4 0 | 2.7970 | 31.97 | 2 | 416.4 | 69.0 | 183.8 | 51.0 |
| 3 −1 1 | 2.7868 | 32.09 | 2 | 408.9 | 66.0 | 180.7 | 48.9 |
| 0 4 −3 | 2.6928 | 33.24 | 2 | 281.3 | 28.9 | 135.1 | 25.6 |
| −3 1 2 | 2.6751 | 33.47 | 2 | 282.4 | 28.7 | 136.1 | 25.6 |
| 1 −3 4 | 2.6145 | 34.27 | 2 | 97.5 | 3.3 | 59.1 | 4.6 |
| −2 2 3 | 2.6021 | 34.44 | 2 | 91.6 | 2.8 | 57.6 | 4.4 |
| 0 4 1 | 2.5462 | 35.22 | 2 | 269.0 | 23.3 | 132.1 | 22.0 |
| 3 −1 2 | 2.5409 | 35.29 | 2 | 262.7 | 22.2 | 134.2 | 22.6 |
| 2 2 −4 | 2.4862 | 36.10 | 2 | 149.5 | 6.8 | 64.2 | 5.0 |
| 1 3 2 | 2.4830 | 36.15 | 2 | 152.8 | 7.1 | 41.3 | 2.1 |
| −2 4 1 | 2.4336 | 36.91 | 2 | 123.1 | 4.4 | 20.3 | 0.5 |
| 0 4 −4 | 2.4179 | 37.15 | 2 | 129.1 | 4.8 | 75.1 | 6.4 |
| −3 1 3 | 2.4030 | 37.39 | 2 | 116.4 | 3.8 | 70.4 | 5.6 |
| 2 −2 4 | 2.4028 | 37.40 | 2 | 280.3 | 22.2 | 101.0 | 11.5 |
| −1 3 3 | 2.3981 | 37.47 | 2 | 278.2 | 21.8 | 100.3 | 11.3 |
| 1 1 −5 | 2.3971 | 37.49 | 2 | 150.7 | 6.4 | 76.7 | 6.6 |
| 1 1 4 | 2.3884 | 37.63 | 2 | 109.0 | 3.3 | 61.3 | 4.2 |
| 1 −5 2 | 2.3566 | 38.16 | 2 | 137.2 | 5.1 | 35.7 | 1.4 |
| 0 0 5 | 2.3179 | 38.82 | 2 | 347.4 | 31.4 | 129.0 | 17.6 |
| 1 −3 5 | 2.2254 | 40.50 | 2 | 252.1 | 15.0 | 115.4 | 13.0 |
| −2 2 4 | 2.2162 | 40.68 | 2 | 254.4 | 15.2 | 117.5 | 13.4 |
| 2 −4 4 | 2.1612 | 41.76 | 2 | 152.0 | 5.1 | 44.6 | 1.8 |
| 0 4 −5 | 2.1364 | 42.27 | 2 | 196.6 | 8.3 | 56.6 | 2.9 |
| −3 1 4 | 2.1248 | 42.51 | 2 | 190.7 | 7.7 | 55.3 | 2.7 |
| 1 5 −3 | 2.1227 | 42.56 | 2 | 190.2 | 7.7 | 51.6 | 2.4 |
| 4 0 −2 | 2.1106 | 42.81 | 2 | 186.3 | 7.3 | 55.4 | 2.7 |
| 3 3 −3 | 2.0794 | 43.49 | 2 | 158.5 | 5.1 | 79.4 | 5.4 |
| 3 3 0 | 2.0737 | 43.61 | 2 | 184.7 | 6.8 | 75.6 | 4.9 |
| 1 5 0 | 2.0646 | 43.81 | 2 | 155.1 | 4.8 | 87.3 | 6.5 |
| 4 0 1 | 2.0573 | 43.98 | 2 | 156.4 | 4.8 | 88.2 | 6.6 |
| 2 −2 5 | 2.0566 | 43.99 | 2 | 256.2 | 12.9 | 127.9 | 13.8 |
| −1 3 4 | 2.0525 | 44.09 | 2 | 272.4 | 14.5 | 136.2 | 15.6 |
| 1 5 −4 | 2.0101 | 45.07 | 2 | 338.7 | 21.4 | 175.6 | 25.0 |
| 1 1 −6 | 2.0067 | 45.15 | 2 | 148.2 | 4.1 | 64.4 | 3.4 |
| 4 0 −3 | 1.9986 | 45.34 | 2 | 345.2 | 21.9 | 178.6 | 25.6 |
| 3 −5 1 | 1.9983 | 45.35 | 2 | 547.6 | 55.1 | 305.3 | 74.8 |
| 3 3 −4 | 1.9588 | 46.31 | 2 | 368.0 | 23.7 | 192.4 | 28.6 |
| 3 3 1 | 1.9509 | 46.51 | 2 | 421.2 | 30.8 | 215.5 | 35.7 |
| 1 5 1 | 1.9295 | 47.06 | 2 | 245.1 | 10.1 | 130.4 | 12.8 |
| 4 0 2 | 1.9245 | 47.19 | 2 | 248.0 | 10.3 | 132.8 | 13.2 |
| 1 −3 6 | 1.9159 | 47.41 | 2 | 100.9 | 1.7 | 96.3 | 6.9 |
| −2 2 5 | 1.9090 | 47.60 | 2 | 100.4 | 1.7 | 95.1 | 6.7 |
| 2 2 −6 | 1.8887 | 48.14 | 2 | 192.1 | 5.9 | 52.2 | 2.0 |
| 0 4 −6 | 1.8831 | 48.29 | 2 | 181.4 | 5.2 | 49.4 | 1.8 |
| 2 2 4 | 1.8792 | 48.40 | 2 | 228.9 | 8.3 | 52.7 | 2.0 |
| −3 1 5 | 1.8741 | 48.54 | 2 | 180.2 | 5.1 | 44.8 | 1.4 |
| 1 5 −5 | 1.8636 | 48.83 | 2 | 143.9 | 3.2 | 134.4 | 12.8 |
| 4 0 −4 | 1.8535 | 49.11 | 2 | 150.4 | 3.5 | 137.4 | 13.2 |
| 3 3 −5 | 1.8111 | 50.34 | 2 | 15.7 | 0.0 | 97.8 | 6.4 |
| 3 3 2 | 1.8023 | 50.60 | 2 | 121.6 | 2.1 | 113.5 | 8.6 |
| 2 −2 6 | 1.7831 | 51.19 | 2 | 147.7 | 3.0 | 144.5 | 13.7 |
| −1 3 5 | 1.7796 | 51.30 | 2 | 142.1 | 2.8 | 142.0 | 13.1 |
| 1 5 2 | 1.7747 | 51.45 | 2 | 30.9 | 0.1 | 111.4 | 8.0 |
| 4 0 3 | 1.7717 | 51.54 | 2 | 33.5 | 0.2 | 111.8 | 8.1 |
| 2 −6 4 | 1.7708 | 51.57 | 2 | 205.7 | 5.8 | 27.9 | 0.5 |
| −2 6 1 | 1.7648 | 51.76 | 2 | 209.6 | 6.0 | 22.3 | 0.3 |
| 4 −4 3 | 1.7640 | 51.78 | 2 | 206.1 | 5.8 | 28.1 | 0.5 |
| −4 4 2 | 1.7619 | 51.85 | 2 | 196.2 | 5.2 | 22.7 | 0.3 |
| 1 −7 2 | 1.7042 | 53.74 | 2 | 90.4 | 1.0 | 88.2 | 4.7 |
| 5 −3 0 | 1.6956 | 54.04 | 2 | 75.7 | 0.7 | 94.7 | 5.4 |
| 2 6 −2 | 1.6794 | 54.60 | 2 | 70.0 | 0.6 | 143.2 | 12.1 |
| 5 1 −1 | 1.6724 | 54.85 | 2 | 65.2 | 0.5 | 143.8 | 12.1 |
| 0 4 −7 | 1.6671 | 55.04 | 2 | 162.3 | 3.1 | 167.8 | 16.4 |
| −3 1 6 | 1.6602 | 55.29 | 2 | 162.5 | 3.1 | 170.8 | 16.8 |
| 2 −6 5 | 1.6595 | 55.32 | 2 | 259.4 | 7.9 | 197.5 | 22.5 |
| 0 0 7 | 1.6556 | 55.45 | 2 | 122.2 | 1.7 | 164.5 | 15.5 |
| 2 2 5 | 1.6544 | 55.50 | 2 | 157.5 | 2.9 | 127.5 | 9.3 |
| 4 −4 4 | 1.6532 | 55.54 | 2 | 150.8 | 2.6 | 183.3 | 19.2 |
| −2 6 2 | 1.6525 | 55.57 | 2 | 142.9 | 2.4 | 182.6 | 19.1 |
| −4 4 3 | 1.6508 | 55.63 | 2 | 281.5 | 9.2 | 209.1 | 25.0 |
| 4 4 −2 | 1.6169 | 56.90 | 2 | 270.0 | 8.0 | 139.5 | 10.7 |
| 4 4 −3 | 1.6026 | 57.46 | 2 | 199.5 | 4.3 | 121.2 | 8.0 |
| 4 4 −1 | 1.6002 | 57.55 | 2 | 158.2 | 2.7 | 122.9 | 8.2 |
| 3 −1 6 | 1.5650 | 58.97 | 2 | 218.8 | 4.8 | 123.6 | 8.0 |
| 0 4 5 | 1.5640 | 59.01 | 2 | 222.7 | 5.0 | 125.9 | 8.3 |
| 4 4 −4 | 1.5596 | 59.20 | 2 | 170.5 | 2.9 | 130.1 | 8.8 |
| 4 4 0 | 1.5553 | 59.38 | 2 | 80.2 | 0.6 | 90.3 | 4.2 |
| 3 −5 6 | 1.5161 | 61.07 | 2 | 246.5 | 5.7 | 110.7 | 6.1 |
| −3 5 4 | 1.5109 | 61.30 | 2 | 241.5 | 5.4 | 107.9 | 5.7 |
| 3 3 −7 | 1.5109 | 61.30 | 2 | 72.9 | 0.5 | 88.7 | 3.9 |
| 1 1 7 | 1.5012 | 61.75 | 2 | 193.4 | 3.4 | 90.8 | 4.0 |
| 2 2 −8 | 1.4769 | 62.87 | 2 | 186.7 | 3.1 | 151.6 | 10.9 |
| 2 2 6 | 1.4706 | 63.18 | 2 | 176.5 | 2.7 | 156.6 | 11.5 |
| 0 8 −5 | 1.4035 | 66.58 | 2 | 267.6 | 5.6 | 161.6 | 11.4 |
| 0 8 0 | 1.3985 | 66.84 | 2 | 307.8 | 7.3 | 183.5 | 14.6 |
| −6 2 3 | 1.3943 | 67.07 | 2 | 257.3 | 5.1 | 161.1 | 11.2 |
| 6 −2 2 | 1.3934 | 67.12 | 2 | 297.2 | 6.7 | 181.4 | 14.2 |
| 3 3 −8 | 1.3776 | 68.00 | 2 | 176.5 | 2.3 | 97.4 | 4.0 |
| 1 5 5 | 1.3441 | 69.93 | 2 | 164.3 | 1.9 | 100.3 | 4.1 |
| 4 0 6 | 1.3438 | 69.95 | 2 | 164.3 | 1.9 | 99.4 | 4.0 |

## Limits

As a test, six supercells were drawn from the harmonic phonons' own distribution of displacements, with zero-point motion. This is the rms force that the harmonic constants miss in them, as a share of the whole, at the first of 100, 300 and 600 K where it passes 40%. The test's supercell is smaller than the phonons', and has harmonic constants of its own. A large share need not shift an element's mean frequency much.

| T (K) | All atoms of F1 | Na | Cl | K | Ca | Ag | Hg |
| --- | --- | --- | --- | --- | --- | --- | --- |
| 300 | 37% | 47% | 37% | 46% | 29% | 53% | 61% |
| 600 | 55% | 75% | 54% | 56% | 40% | 73% | 59% |

Texture, absorption, anomalous scattering and diffuse scattering are left out. Each ordering is periodic, so lines that come only from its order would be weaker, broader or absent in a disordered sample. The neutron pattern is the nuclei's alone, with no magnetic lines. Neutrons are strongly absorbed by natural Hg, and that absorption is left out. In F1 55% of the rms force at 600 K isn't harmonic, so its values at that temperature and above are rough. For Hg in F1 61% of the rms force isn't harmonic at 300 K, so that element's motion is rough from there. No separate long-range electric term is added to the phonons, so the splitting of longitudinal from transverse optical modes is missing at Γ and rough near it.
